# Raman spectra of a single crystal: NaLi6Cr8CuO28, polymorph S64

The nominal charges in NaLi6Cr8CuO28 are Na +1, Li +1, Cr +6, Cu +1 and O -2.

The modes are from r²SCAN+rVV10, and the response to a field from r²SCAN, in our DFT code.

A single crystal shows a mode's Raman tensor entry by entry. With the laser polarised along i and the analyser along j, a line's area goes as the square of the entry ij, summed over a degenerate mode's partners, times (ν₀ − ν)⁴ (n + 1)/ν, as in a powder. The tensors are those calculated for the Raman spectrum, in the Cartesian axes of the relaxed cell, and are printed in its log.

The largest area is that of the mode at 937 cm⁻¹ (A) in the geometry xx, where the squared entry is 482.2353 Å⁴/amu. With that as 100, at 532 nm and 300 K, the areas are:

| cm⁻¹ | Symmetry | xx | yy | zz | yz | xz | xy |
| --- | --- | --- | --- | --- | --- | --- | --- |
| 40.6 | A | 0.0 | 14.7 | 7.7 | 0.7 | 0.5 | 0.1 |
| 42.9 | A | 10.9 | 0.5 | 0.0 | 4.7 | 1.2 | 0.1 |
| 53.6 | A | 4.2 | 0.2 | 4.5 | 2.2 | 2.8 | 3.3 |
| 55.9 | A | 7.7 | 2.2 | 0.5 | 0.3 | 0.6 | 0.0 |
| 58.2 | A | 12.5 | 0.7 | 2.0 | 1.4 | 1.5 | 0.9 |
| 60.9 | A | 1.5 | 1.2 | 1.2 | 1.4 | 0.0 | 0.4 |
| 63.4 | A | 4.3 | 3.6 | 3.1 | 0.6 | 5.4 | 1.7 |
| 66.4 | A | 1.8 | 8.2 | 1.1 | 0.0 | 0.2 | 0.2 |
| 67.4 | A | 6.7 | 0.4 | 0.8 | 0.4 | 0.3 | 0.1 |
| 77.1 | A | 0.3 | 2.9 | 2.1 | 1.7 | 0.3 | 0.6 |
| 82.7 | A | 10.2 | 3.5 | 0.4 | 0.8 | 1.4 | 0.3 |
| 89.4 | A | 3.9 | 2.2 | 0.5 | 0.9 | 0.5 | 0.0 |
| 97.7 | A | 1.6 | 0.3 | 3.0 | 1.9 | 0.5 | 0.0 |
| 101.2 | A | 0.4 | 5.3 | 0.2 | 0.7 | 0.3 | 2.5 |
| 108.1 | A | 12.1 | 2.2 | 1.7 | 0.2 | 9.9 | 5.5 |
| 109.9 | A | 10.2 | 3.5 | 6.0 | 1.5 | 5.9 | 0.1 |
| 115.0 | A | 10.2 | 1.9 | 4.1 | 1.9 | 4.7 | 5.9 |
| 115.4 | A | 3.0 | 0.0 | 0.1 | 0.7 | 4.9 | 4.0 |
| 118.9 | A | 13.4 | 4.0 | 0.4 | 2.7 | 1.2 | 2.3 |
| 125.5 | A | 21.0 | 0.3 | 2.1 | 3.6 | 8.1 | 4.0 |
| 128.1 | A | 26.2 | 4.1 | 1.3 | 4.6 | 0.4 | 4.1 |
| 131.9 | A | 1.5 | 0.2 | 0.3 | 0.7 | 0.1 | 0.2 |
| 134.9 | A | 5.5 | 0.2 | 2.8 | 0.1 | 0.0 | 2.0 |
| 136.1 | A | 9.1 | 0.0 | 0.8 | 1.9 | 0.3 | 0.1 |
| 141.4 | A | 1.5 | 0.6 | 0.1 | 0.7 | 0.0 | 0.0 |
| 141.9 | A | 12.1 | 7.1 | 1.2 | 0.8 | 0.0 | 0.8 |
| 143.8 | A | 2.7 | 0.6 | 2.5 | 1.1 | 1.1 | 0.8 |
| 151.2 | A | 2.2 | 0.0 | 6.6 | 1.3 | 1.7 | 0.6 |
| 154.8 | A | 5.9 | 2.9 | 0.2 | 0.0 | 0.2 | 0.2 |
| 159.2 | A | 1.0 | 0.0 | 1.9 | 0.7 | 3.6 | 1.0 |
| 160.7 | A | 15.7 | 0.0 | 15.4 | 0.0 | 0.0 | 0.0 |
| 176.4 | A | 1.5 | 0.0 | 9.6 | 0.5 | 0.7 | 0.3 |
| 178.2 | A | 6.0 | 0.1 | 0.4 | 3.7 | 2.1 | 0.2 |
| 179.8 | A | 4.4 | 0.2 | 1.0 | 1.0 | 0.1 | 0.2 |
| 200.0 | A | 0.0 | 2.3 | 0.8 | 2.2 | 1.1 | 0.0 |
| 214.0 | A | 6.3 | 1.2 | 1.4 | 1.1 | 0.5 | 0.0 |
| 219.0 | A | 5.7 | 2.1 | 2.2 | 1.8 | 1.5 | 1.1 |
| 222.5 | A | 0.3 | 0.9 | 0.1 | 0.2 | 0.3 | 0.0 |
| 228.8 | A | 0.1 | 0.3 | 0.1 | 0.2 | 0.3 | 0.1 |
| 233.2 | A | 0.9 | 0.2 | 0.3 | 0.0 | 0.5 | 0.5 |
| 236.5 | A | 4.2 | 1.8 | 0.6 | 0.1 | 4.4 | 0.3 |
| 238.8 | A | 3.8 | 0.6 | 2.9 | 0.2 | 1.5 | 4.7 |
| 244.2 | A | 4.8 | 0.6 | 0.0 | 0.0 | 2.6 | 4.7 |
| 245.2 | A | 1.4 | 1.8 | 1.2 | 0.5 | 6.7 | 0.4 |
| 248.3 | A | 0.0 | 0.1 | 2.0 | 0.2 | 0.0 | 0.9 |
| 258.2 | A | 0.0 | 1.5 | 0.2 | 1.0 | 2.3 | 0.1 |
| 259.7 | A | 8.8 | 0.7 | 0.0 | 0.0 | 2.0 | 0.3 |
| 267.0 | A | 1.9 | 0.2 | 0.9 | 0.0 | 3.2 | 0.0 |
| 275.7 | A | 0.0 | 0.0 | 0.2 | 0.0 | 1.0 | 0.5 |
| 279.2 | A | 0.0 | 0.0 | 0.1 | 0.0 | 0.7 | 0.5 |
| 281.0 | A | 1.3 | 1.7 | 0.7 | 0.2 | 1.7 | 0.0 |
| 284.6 | A | 2.4 | 1.0 | 0.7 | 1.5 | 3.2 | 0.2 |
| 289.5 | A | 0.0 | 0.1 | 0.5 | 1.0 | 0.0 | 0.1 |
| 299.1 | A | 0.4 | 0.9 | 0.1 | 6.5 | 0.0 | 0.0 |
| 304.4 | A | 1.9 | 0.4 | 0.4 | 0.4 | 0.2 | 0.7 |
| 307.9 | A | 2.5 | 0.4 | 0.3 | 0.2 | 2.3 | 6.1 |
| 314.2 | A | 3.9 | 0.0 | 0.1 | 1.4 | 0.4 | 0.0 |
| 324.9 | A | 0.5 | 0.1 | 0.7 | 0.1 | 0.0 | 0.4 |
| 330.8 | A | 0.0 | 0.1 | 1.1 | 0.5 | 0.2 | 0.5 |
| 335.0 | A | 2.5 | 0.3 | 0.4 | 0.0 | 0.2 | 0.2 |
| 335.6 | A | 1.2 | 0.0 | 0.0 | 0.1 | 0.0 | 0.2 |
| 339.7 | A | 0.5 | 0.1 | 0.6 | 0.8 | 0.1 | 0.1 |
| 341.3 | A | 0.0 | 0.0 | 0.0 | 0.0 | 0.8 | 0.0 |
| 341.9 | A | 4.1 | 0.0 | 0.0 | 0.0 | 0.0 | 0.2 |
| 346.6 | A | 0.0 | 0.0 | 0.0 | 0.0 | 0.9 | 1.9 |
| 351.8 | A | 0.0 | 0.0 | 0.6 | 1.2 | 0.3 | 0.1 |
| 354.1 | A | 0.4 | 0.0 | 0.0 | 0.1 | 0.3 | 0.0 |
| 360.5 | A | 1.1 | 0.2 | 0.3 | 0.6 | 0.7 | 0.0 |
| 363.3 | A | 0.8 | 0.1 | 0.1 | 0.1 | 0.8 | 0.5 |
| 364.3 | A | 1.4 | 1.7 | 0.0 | 1.0 | 0.9 | 0.1 |
| 368.3 | A | 1.0 | 0.1 | 0.4 | 0.0 | 0.6 | 0.3 |
| 371.1 | A | 0.0 | 0.7 | 0.4 | 0.5 | 0.9 | 0.1 |
| 374.6 | A | 1.5 | 0.0 | 0.5 | 1.4 | 0.5 | 0.0 |
| 376.2 | A | 1.0 | 0.1 | 0.1 | 0.6 | 0.2 | 0.0 |
| 378.6 | A | 0.1 | 1.4 | 3.0 | 3.1 | 0.2 | 0.1 |
| 382.2 | A | 0.3 | 0.1 | 1.6 | 1.0 | 1.2 | 0.8 |
| 383.0 | A | 0.1 | 0.1 | 1.0 | 0.0 | 0.1 | 0.1 |
| 385.3 | A | 0.0 | 0.6 | 0.0 | 0.3 | 0.0 | 1.7 |
| 386.3 | A | 0.5 | 0.2 | 2.4 | 0.0 | 0.1 | 1.3 |
| 388.7 | A | 0.6 | 2.0 | 1.3 | 0.3 | 0.0 | 0.0 |
| 389.1 | A | 0.9 | 0.1 | 1.7 | 5.8 | 0.5 | 0.4 |
| 392.8 | A | 0.7 | 0.5 | 0.3 | 3.4 | 0.8 | 0.2 |
| 397.6 | A | 0.1 | 0.9 | 2.9 | 4.8 | 1.7 | 0.1 |
| 398.2 | A | 2.1 | 7.0 | 0.5 | 1.4 | 0.2 | 0.7 |
| 400.3 | A | 8.5 | 1.8 | 0.1 | 3.2 | 0.1 | 0.7 |
| 402.4 | A | 0.0 | 0.6 | 1.9 | 0.2 | 0.1 | 0.1 |
| 406.0 | A | 0.1 | 3.8 | 1.8 | 1.0 | 0.1 | 0.9 |
| 408.0 | A | 0.8 | 0.1 | 1.7 | 2.2 | 0.5 | 0.2 |
| 414.7 | A | 0.8 | 0.1 | 0.2 | 0.0 | 0.1 | 0.1 |
| 417.6 | A | 5.8 | 1.1 | 5.3 | 0.1 | 2.7 | 1.8 |
| 422.1 | A | 0.9 | 3.2 | 5.9 | 0.3 | 1.3 | 0.0 |
| 425.6 | A | 0.7 | 0.8 | 0.4 | 1.0 | 0.2 | 0.2 |
| 427.9 | A | 0.5 | 1.6 | 4.9 | 0.2 | 1.3 | 0.1 |
| 434.2 | A | 0.0 | 0.0 | 0.5 | 0.8 | 0.0 | 0.4 |
| 436.5 | A | 3.5 | 0.0 | 0.9 | 0.1 | 2.7 | 0.1 |
| 439.2 | A | 1.9 | 0.0 | 0.1 | 0.3 | 1.9 | 2.6 |
| 448.1 | A | 0.0 | 2.1 | 1.4 | 2.4 | 0.1 | 0.5 |
| 531.3 | A | 17.0 | 0.4 | 0.7 | 0.3 | 0.2 | 0.3 |
| 546.5 | A | 1.7 | 1.4 | 0.4 | 2.8 | 0.2 | 0.0 |
| 561.2 | A | 0.7 | 1.1 | 0.4 | 0.5 | 0.6 | 0.0 |
| 573.2 | A | 4.6 | 0.6 | 2.5 | 4.1 | 0.1 | 0.7 |
| 780.7 | A | 19.0 | 3.0 | 9.4 | 0.9 | 0.6 | 2.9 |
| 807.2 | A | 2.6 | 0.2 | 4.8 | 0.1 | 2.1 | 2.7 |
| 827.4 | A | 7.0 | 5.0 | 3.0 | 0.0 | 0.0 | 2.1 |
| 836.1 | A | 18.0 | 11.0 | 16.8 | 1.6 | 1.3 | 1.3 |
| 880.1 | A | 5.1 | 6.5 | 5.8 | 18.5 | 0.2 | 1.2 |
| 898.5 | A | 16.9 | 2.6 | 2.5 | 25.8 | 0.1 | 8.0 |
| 923.1 | A | 25.4 | 2.6 | 3.7 | 24.3 | 25.3 | 9.9 |
| 924.8 | A | 3.5 | 2.7 | 2.9 | 0.7 | 11.3 | 2.5 |
| 937.0 | A | 100.0 | 63.6 | 76.5 | 0.8 | 3.8 | 1.3 |
| 939.0 | A | 14.8 | 15.7 | 12.4 | 6.5 | 0.0 | 6.6 |
| 946.9 | A | 0.2 | 2.2 | 3.8 | 10.7 | 0.9 | 0.1 |
| 951.9 | A | 10.8 | 0.0 | 0.2 | 1.5 | 0.7 | 1.8 |
| 959.9 | A | 62.2 | 21.7 | 47.7 | 0.3 | 0.9 | 0.1 |
| 964.7 | A | 0.4 | 7.8 | 4.4 | 6.9 | 2.0 | 0.0 |
| 967.0 | A | 0.2 | 0.0 | 0.1 | 0.1 | 1.7 | 0.1 |
| 972.7 | A | 1.2 | 0.2 | 5.3 | 1.4 | 1.3 | 0.3 |
| 975.4 | A | 11.7 | 2.4 | 1.2 | 3.2 | 0.0 | 6.7 |
| 980.0 | A | 7.3 | 12.2 | 5.5 | 8.1 | 0.0 | 3.8 |
| 987.7 | A | 0.0 | 0.3 | 0.4 | 0.4 | 0.8 | 0.1 |
| 990.4 | A | 1.3 | 0.1 | 0.6 | 1.6 | 3.9 | 2.2 |
| 995.7 | A | 0.6 | 11.0 | 4.0 | 0.0 | 0.7 | 0.6 |
| 1001.7 | A | 1.1 | 0.0 | 0.3 | 0.9 | 2.6 | 1.7 |
| 1006.4 | A | 5.5 | 0.0 | 0.1 | 0.6 | 0.4 | 0.5 |
| 1008.3 | A | 0.0 | 1.1 | 0.2 | 0.0 | 0.4 | 2.9 |
| 1014.6 | A | 2.4 | 0.4 | 0.0 | 3.5 | 0.0 | 1.4 |
| 1034.9 | A | 0.3 | 1.1 | 0.2 | 4.1 | 0.2 | 0.2 |
| 1045.4 | A | 1.4 | 0.2 | 0.0 | 0.2 | 0.2 | 0.0 |
| 1050.1 | A | 0.1 | 2.6 | 1.9 | 0.0 | 0.0 | 2.0 |

The polar modes' values are for transverse waves, and a geometry that makes a longitudinal or an oblique wave would shift them.

The Raman tensors are static ones, which hold for a laser well below the crystal's electronic transitions. On its k-mesh, r²SCAN+rVV10 gives 0.91 eV for both the gap and the smallest direct gap. The r²SCAN run for the field gives a gap of 0.92 eV on its own mesh. HSE06 gives 1.64 eV, on the mesh of its run in a field. The laser's 2.33 eV is above every gap calculated here, so the crystal is likely to absorb the light and scatter it resonantly.

These gaps are only a guide to where absorption starts, since semilocal functionals tend to make gaps too small, a k-mesh can miss the band edges, and excitons are left out. The modes' frequencies and symmetries don't depend on the laser, but the strengths are those of scattering far from resonance, and a spectrum measured with this laser may have different ones.

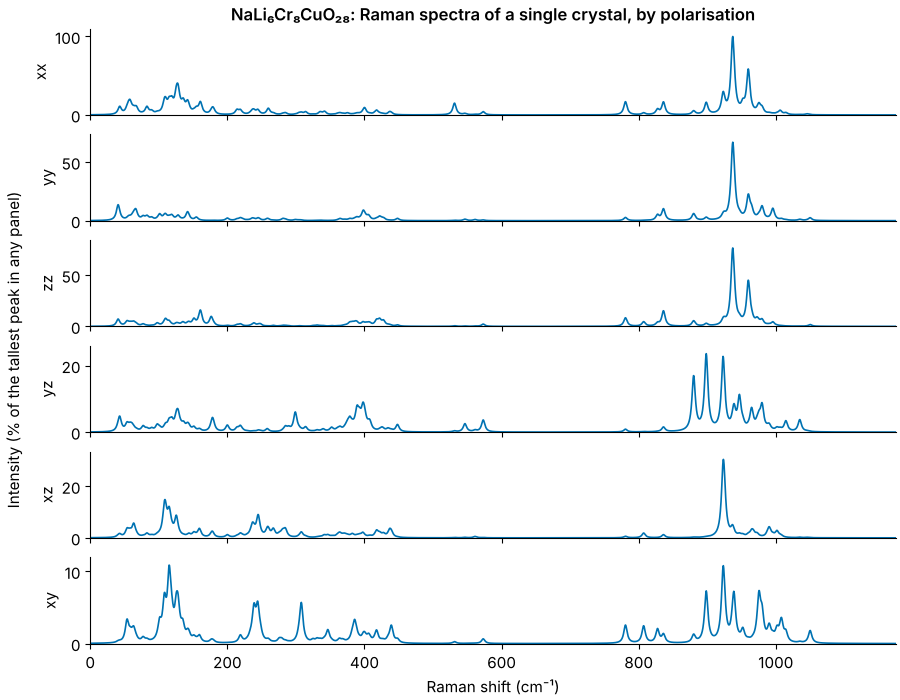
The Raman spectra of a single crystal of polymorph S64 of NaLi6Cr8CuO28 at 532 nm and 300 K, with resonance left out. Each panel's two letters are the Cartesian axes along which the incoming and the scattered light are polarised, and each has its own scale. Lines are drawn 6 cm⁻¹ wide.
